# Raman spectra of a single crystal: PtPb3Cl10, polymorph S6

The nominal charges in PtPb3Cl10 are Pt +4, Pb +2 and Cl -1.

The modes are from r²SCAN+rVV10, and the response to a field from r²SCAN, in our DFT code.

A single crystal shows a mode's Raman tensor entry by entry. With the laser polarised along i and the analyser along j, a line's area goes as the square of the entry ij, summed over a degenerate mode's partners, times (ν₀ − ν)⁴ (n + 1)/ν, as in a powder. So turning the crystal sorts the lines by symmetry. The tensors are those calculated for the Raman spectrum, in the Cartesian axes of the relaxed cell, and are printed in its log.

The largest area is that of the mode at 347 cm⁻¹ (A′) in the geometry yy, where the squared entry is 72.7192 Å⁴/amu. With that as 100, at 532 nm and 300 K, the areas are:

| cm⁻¹ | Symmetry | xx | yy | zz | yz | xz | xy |
| --- | --- | --- | --- | --- | --- | --- | --- |
| 29.9 | A′ | 22.1 | 5.9 | 13.0 | 0.0 | 0.5 | 0.0 |
| 30.1 | A″ | 0.0 | 0.0 | 0.0 | 0.7 | 0.0 | 0.2 |
| 30.6 | A′ | 0.5 | 8.3 | 0.1 | 0.0 | 2.5 | 0.0 |
| 32.3 | A″ | 0.0 | 0.0 | 0.0 | 3.0 | 0.0 | 1.5 |
| 34.2 | A″ | 0.0 | 0.0 | 0.0 | 24.6 | 0.0 | 4.0 |
| 34.4 | A′ | 1.2 | 56.0 | 0.3 | 0.0 | 17.2 | 0.0 |
| 37.1 | A′ | 0.0 | 21.3 | 9.2 | 0.0 | 0.2 | 0.0 |
| 38.2 | A″ | 0.0 | 0.0 | 0.0 | 0.1 | 0.0 | 1.2 |
| 38.7 | A′ | 4.6 | 47.7 | 0.0 | 0.0 | 5.2 | 0.0 |
| 44.0 | A″ | 0.0 | 0.0 | 0.0 | 1.8 | 0.0 | 2.7 |
| 46.4 | A″ | 0.0 | 0.0 | 0.0 | 7.0 | 0.0 | 0.2 |
| 48.6 | A′ | 24.0 | 4.1 | 0.7 | 0.0 | 0.5 | 0.0 |
| 51.8 | A′ | 7.4 | 4.2 | 0.0 | 0.0 | 0.2 | 0.0 |
| 53.5 | A″ | 0.0 | 0.0 | 0.0 | 3.4 | 0.0 | 1.7 |
| 54.8 | A′ | 0.8 | 6.9 | 2.1 | 0.0 | 0.8 | 0.0 |
| 55.2 | A″ | 0.0 | 0.0 | 0.0 | 0.7 | 0.0 | 3.2 |
| 59.9 | A′ | 0.3 | 11.4 | 0.1 | 0.0 | 1.9 | 0.0 |
| 62.7 | A″ | 0.0 | 0.0 | 0.0 | 1.7 | 0.0 | 0.2 |
| 63.7 | A″ | 0.0 | 0.0 | 0.0 | 0.4 | 0.0 | 0.2 |
| 64.5 | A′ | 3.3 | 0.3 | 0.5 | 0.0 | 0.2 | 0.0 |
| 69.4 | A″ | 0.0 | 0.0 | 0.0 | 0.5 | 0.0 | 0.9 |
| 70.8 | A′ | 0.8 | 12.3 | 5.6 | 0.0 | 0.4 | 0.0 |
| 79.4 | A′ | 0.0 | 16.6 | 2.1 | 0.0 | 1.6 | 0.0 |
| 80.2 | A″ | 0.0 | 0.0 | 0.0 | 2.7 | 0.0 | 1.1 |
| 80.5 | A′ | 0.0 | 1.4 | 0.8 | 0.0 | 0.9 | 0.0 |
| 84.7 | A″ | 0.0 | 0.0 | 0.0 | 0.8 | 0.0 | 0.6 |
| 92.9 | A′ | 24.4 | 1.6 | 0.3 | 0.0 | 0.3 | 0.0 |
| 94.1 | A″ | 0.0 | 0.0 | 0.0 | 0.0 | 0.0 | 1.1 |
| 95.2 | A′ | 18.7 | 23.3 | 8.3 | 0.0 | 0.2 | 0.0 |
| 96.0 | A″ | 0.0 | 0.0 | 0.0 | 0.3 | 0.0 | 0.8 |
| 101.1 | A″ | 0.0 | 0.0 | 0.0 | 0.2 | 0.0 | 0.4 |
| 105.1 | A′ | 7.6 | 1.4 | 2.7 | 0.0 | 1.5 | 0.0 |
| 106.8 | A″ | 0.0 | 0.0 | 0.0 | 0.0 | 0.0 | 1.1 |
| 113.3 | A″ | 0.0 | 0.0 | 0.0 | 0.0 | 0.0 | 0.4 |
| 113.8 | A′ | 1.2 | 20.5 | 2.6 | 0.0 | 1.0 | 0.0 |
| 123.7 | A″ | 0.0 | 0.0 | 0.0 | 0.9 | 0.0 | 0.2 |
| 124.8 | A′ | 6.6 | 8.7 | 6.5 | 0.0 | 0.3 | 0.0 |
| 131.2 | A′ | 0.2 | 0.0 | 0.7 | 0.0 | 0.0 | 0.0 |
| 131.2 | A″ | 0.0 | 0.0 | 0.0 | 1.4 | 0.0 | 1.5 |
| 135.4 | A′ | 0.3 | 16.9 | 2.1 | 0.0 | 0.3 | 0.0 |
| 141.8 | A″ | 0.0 | 0.0 | 0.0 | 1.2 | 0.0 | 5.6 |
| 143.5 | A′ | 3.7 | 3.8 | 1.5 | 0.0 | 0.4 | 0.0 |
| 145.3 | A″ | 0.0 | 0.0 | 0.0 | 13.3 | 0.0 | 3.2 |
| 148.8 | A′ | 14.6 | 1.7 | 0.5 | 0.0 | 1.3 | 0.0 |
| 149.5 | A″ | 0.0 | 0.0 | 0.0 | 0.1 | 0.0 | 0.0 |
| 152.1 | A′ | 2.6 | 0.0 | 0.0 | 0.0 | 6.0 | 0.0 |
| 154.3 | A″ | 0.0 | 0.0 | 0.0 | 26.5 | 0.0 | 0.4 |
| 156.2 | A′ | 0.8 | 1.1 | 14.1 | 0.0 | 22.2 | 0.0 |
| 160.0 | A′ | 27.2 | 47.0 | 2.6 | 0.0 | 1.4 | 0.0 |
| 160.7 | A″ | 0.0 | 0.0 | 0.0 | 14.9 | 0.0 | 1.8 |
| 163.3 | A″ | 0.0 | 0.0 | 0.0 | 4.8 | 0.0 | 13.8 |
| 169.5 | A′ | 13.0 | 2.0 | 0.6 | 0.0 | 22.6 | 0.0 |
| 173.0 | A′ | 3.8 | 8.5 | 0.0 | 0.0 | 10.4 | 0.0 |
| 173.6 | A″ | 0.0 | 0.0 | 0.0 | 2.1 | 0.0 | 7.1 |
| 178.2 | A″ | 0.0 | 0.0 | 0.0 | 3.4 | 0.0 | 0.2 |
| 178.2 | A′ | 0.6 | 0.4 | 1.3 | 0.0 | 0.1 | 0.0 |
| 182.7 | A″ | 0.0 | 0.0 | 0.0 | 0.3 | 0.0 | 0.3 |
| 185.1 | A″ | 0.0 | 0.0 | 0.0 | 2.6 | 0.0 | 0.4 |
| 187.0 | A′ | 0.4 | 2.9 | 2.8 | 0.0 | 0.5 | 0.0 |
| 188.6 | A′ | 4.9 | 3.9 | 6.1 | 0.0 | 4.1 | 0.0 |
| 192.1 | A′ | 1.8 | 0.1 | 3.8 | 0.0 | 1.3 | 0.0 |
| 196.1 | A″ | 0.0 | 0.0 | 0.0 | 14.7 | 0.0 | 5.5 |
| 201.7 | A′ | 7.1 | 2.4 | 0.0 | 0.0 | 3.2 | 0.0 |
| 202.8 | A″ | 0.0 | 0.0 | 0.0 | 5.6 | 0.0 | 0.0 |
| 203.0 | A″ | 0.0 | 0.0 | 0.0 | 0.0 | 0.0 | 1.2 |
| 217.6 | A′ | 6.8 | 0.1 | 13.6 | 0.0 | 0.9 | 0.0 |
| 220.9 | A′ | 3.6 | 17.1 | 8.0 | 0.0 | 0.4 | 0.0 |
| 225.7 | A″ | 0.0 | 0.0 | 0.0 | 0.3 | 0.0 | 0.8 |
| 237.8 | A″ | 0.0 | 0.0 | 0.0 | 0.4 | 0.0 | 1.6 |
| 299.5 | A′ | 10.9 | 12.9 | 26.9 | 0.0 | 4.6 | 0.0 |
| 300.9 | A″ | 0.0 | 0.0 | 0.0 | 0.4 | 0.0 | 0.1 |
| 309.5 | A′ | 62.1 | 85.3 | 0.1 | 0.0 | 1.8 | 0.0 |
| 310.4 | A″ | 0.0 | 0.0 | 0.0 | 3.0 | 0.0 | 8.0 |
| 316.4 | A″ | 0.0 | 0.0 | 0.0 | 2.2 | 0.0 | 0.3 |
| 317.8 | A′ | 25.0 | 55.2 | 7.0 | 0.0 | 0.5 | 0.0 |
| 329.5 | A′ | 4.5 | 93.7 | 0.9 | 0.0 | 0.3 | 0.0 |
| 330.2 | A″ | 0.0 | 0.0 | 0.0 | 0.1 | 0.0 | 6.3 |
| 332.6 | A′ | 19.2 | 13.9 | 5.1 | 0.0 | 1.0 | 0.0 |
| 336.5 | A″ | 0.0 | 0.0 | 0.0 | 0.3 | 0.0 | 1.7 |
| 342.2 | A″ | 0.0 | 0.0 | 0.0 | 0.6 | 0.0 | 0.1 |
| 346.7 | A′ | 92.8 | 100.0 | 53.6 | 0.0 | 0.1 | 0.0 |

The polar modes' values are for transverse waves, and a geometry that makes a longitudinal or an oblique wave would shift them.

The Raman tensors are static ones, which hold for a laser well below the crystal's electronic transitions. On its k-mesh, r²SCAN+rVV10 gives a gap of 2.01 eV and a smallest direct gap of 2.08 eV. The r²SCAN run for the field gives a gap of 2.04 eV on its own mesh. The laser's 2.33 eV is above every gap calculated here, so the crystal is likely to absorb the light and scatter it resonantly.

These gaps are only a guide to where absorption starts, since semilocal functionals tend to make gaps too small, a k-mesh can miss the band edges, and excitons are left out. The modes' frequencies and symmetries don't depend on the laser, but the strengths are those of scattering far from resonance, and a spectrum measured with this laser may have different ones.

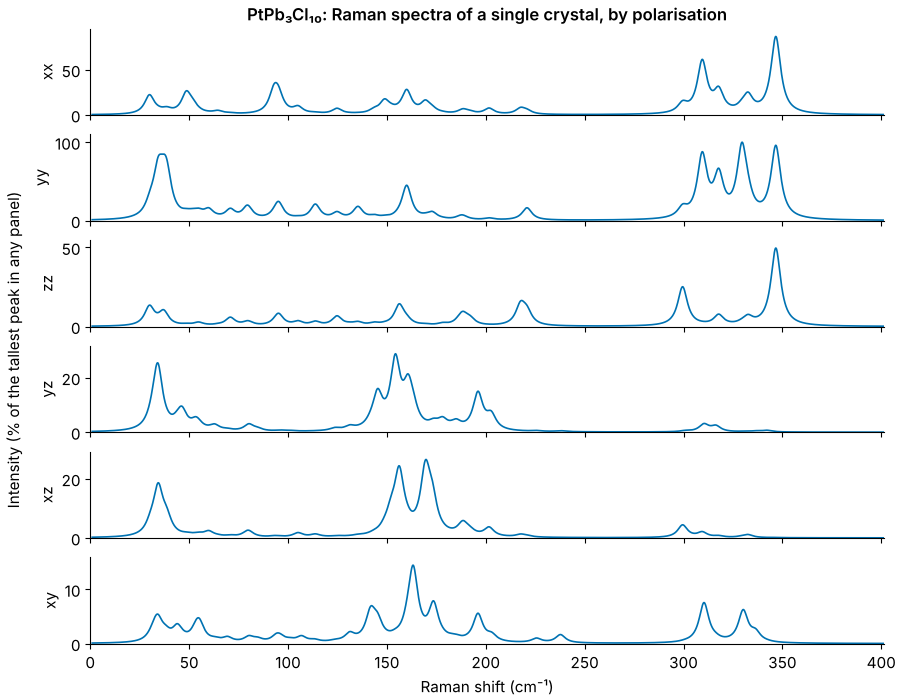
The Raman spectra of a single crystal of polymorph S6 of PtPb3Cl10 at 532 nm and 300 K, with resonance left out. Each panel's two letters are the Cartesian axes along which the incoming and the scattered light are polarised, and each has its own scale. Lines are drawn 6 cm⁻¹ wide.
